# The search for the structures of CaNi5Sn3

CaNi5Sn3 is treated as an alloy, with no charges. A search relaxed 31273 starts, in cells of up to 63 atoms, and found 2800 distinct states, numbered from the lowest. These energies come from a learned interatomic potential, not from DFT, and are for static structures at zero pressure. They are in meV per atom above the lowest state. A structure is given by its space group, its conventional cell in Å and degrees, and one atom of each site, with its Wyckoff position and fractional coordinates. Wave vectors and meshes refer to the primitive cell that was calculated, which isn't always the one printed. An atom's neighbours are those within 1.2 times the distance of its nearest, with each distance scaled by the two atoms' covalent radii, and any within the sum of those radii.

## The course of the search

Of the states, 1 lies within 5 meV/atom of the lowest, 1 within 10, 16 within 25, 290 within 50 and 1534 within 100. After the first search, 3 more lineages each began from starts of their own, and then all were merged. Before the merger the first search ended at 0.0 meV/atom, and the others at +12.7, 0.0 and +12.7. Of the single starts from known types or random cells, 3 relaxed straight to the lowest state, or were merged with one that did; a search can also get there by changing other states. Within 50 meV/atom of it, starts reached 290 states, 158 of them only once and 27 twice. By the Chao1 estimate about 443 more in that range were missed.

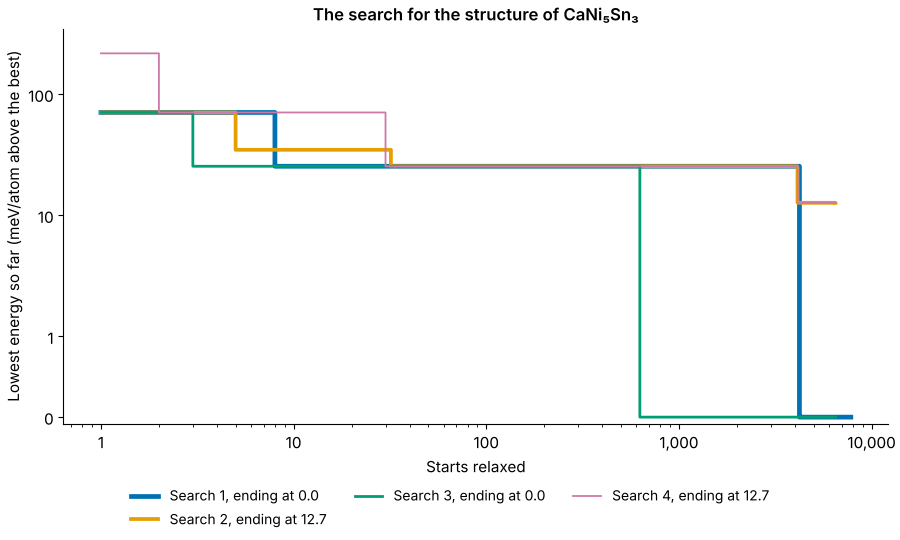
The lowest energy against the number of starts in 4 independent searches, which ended at 0.0, 12.7, 0.0 and 12.7 meV/atom above the lowest state. They were then merged, and 3,960 more starts, not shown, found nothing lower. The energy axis is linear up to 1 meV/atom and logarithmic above.

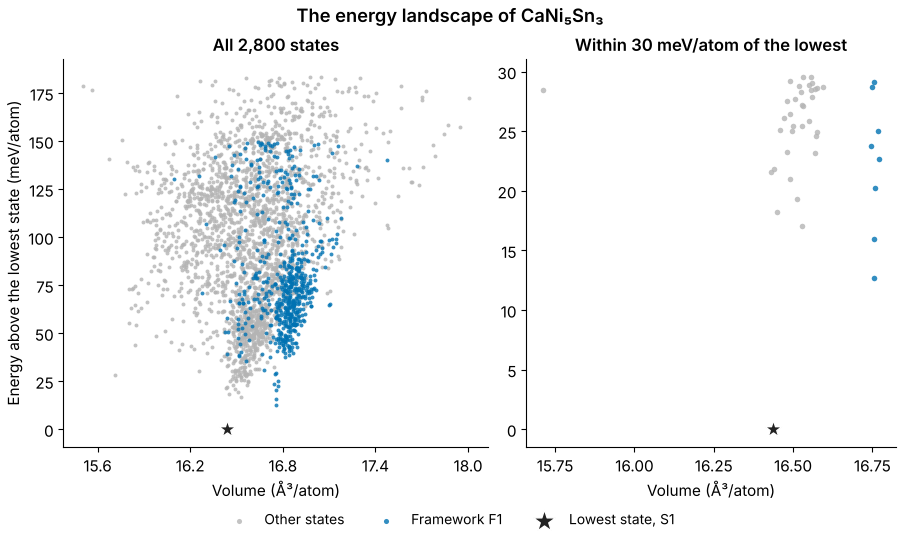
The energy and volume of the 2,800 states that the search relaxed fully, of which 43 lie within 30 meV/atom of the lowest. The lowest, S1, has space group P-62m and 16.44 Å³/atom. Only the lower starts were followed to the end, so high states are under-counted. A framework's colour marks any state that loosely matches its geometry, in a cell of any size.

## The low-lying structures

S1, with 18 atoms in the cell that was calculated:
P-62m; a 8.999, b 8.999, c 4.219, α 90.0, β 90.0, γ 120.0
Ca 2c 0.333 0.667 0.000
Ni 6k 0.339 0.168 0.500
Ni 3f 0.000 0.327 0.000
Ni 1b 0.000 0.000 0.500
Sn 3f 0.791 0.000 0.000
Sn 3g 0.000 0.499 0.500
Ca has 20 neighbours at 3.03–4.22 Å; Ni has 10 to 12 neighbours at 2.53–3.31 Å; Sn has 8 or 10 neighbours at 2.53–3.35 Å (uncounted ones from 3.25, among them Sn).
Volume 16.44 Å³/atom. Energy 0.0 meV/atom.

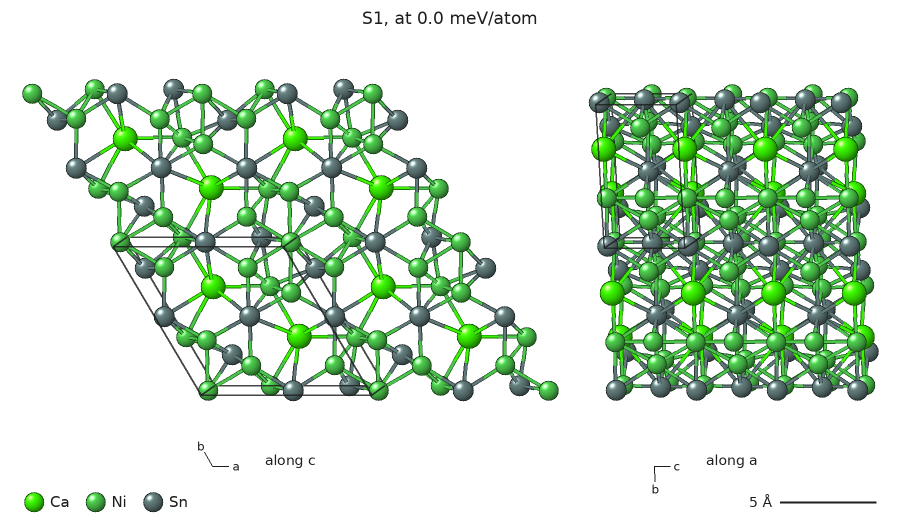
S1, at 0.0 meV/atom, seen along c (left) and along a (right), with its conventional cell outlined.

S2, with 18 atoms in the cell that was calculated:
Pmma; a 8.395, b 8.074, c 4.449, α 90.0, β 90.0, γ 90.0
Ca 2f 0.250 0.500 0.003
Ni 4g 0.000 0.170 0.000
Ni 4k 0.250 0.162 0.351
Ni 2c 0.000 0.000 0.500
Sn 2e 0.250 0.000 0.859
Sn 4h 0.000 0.677 0.500
Ca has 16 neighbours at 3.14–4.20 Å (uncounted ones from 3.98); Ni has 10 to 12 neighbours at 2.54–3.39 Å; Sn has 10 neighbours at 2.54–3.39 Å.
Volume 16.75 Å³/atom. Energy +12.7 meV/atom.

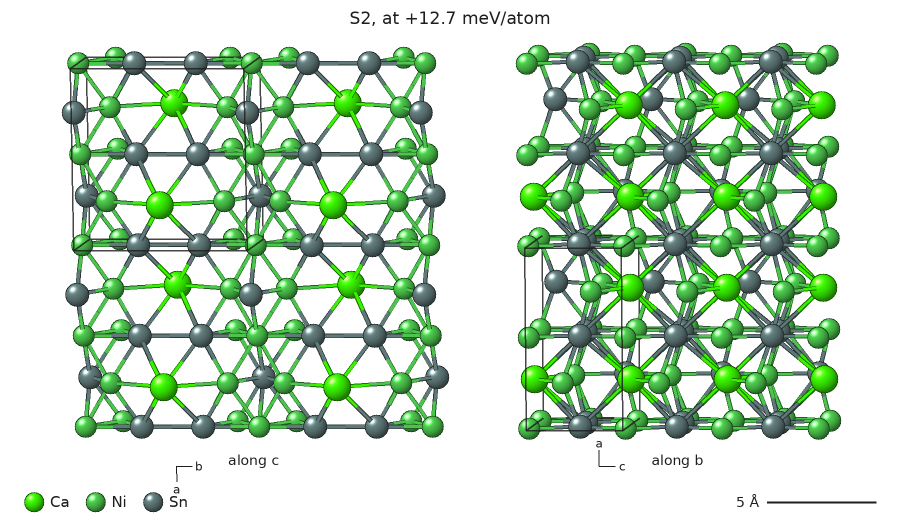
S2, at +12.7 meV/atom, seen along c (left) and along b (right), with its conventional cell outlined.

S3, with 18 atoms in the cell that was calculated:
Cmme; a 8.405, b 16.180, c 4.435, α 90.0, β 90.0, γ 90.0
Ca 4c 0.500 0.000 0.000
Ni 4f 0.250 0.750 0.500
Ni 8j 0.250 0.835 0.000
Ni 8m 0.000 0.669 0.356
Sn 8k 0.250 0.588 0.500
Sn 4g 0.000 0.750 0.863
Ca has 18 neighbours at 3.15–4.43 Å (uncounted ones from 3.95); Ni has 10 to 12 neighbours at 2.54–3.40 Å; Sn has 10 neighbours at 2.54–3.37 Å.
Volume 16.75 Å³/atom. Energy +16.0 meV/atom.

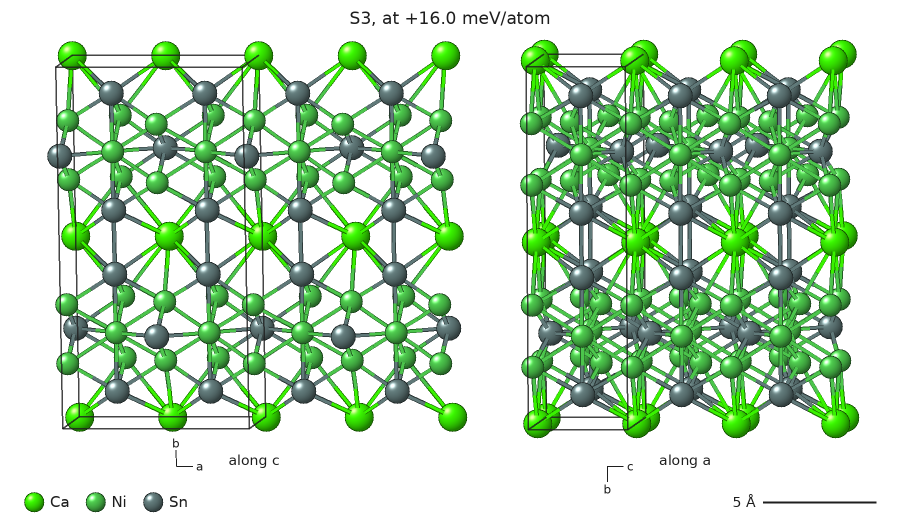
S3, at +16.0 meV/atom, seen along c (left) and along a (right), with its conventional cell outlined.

S4, with 54 atoms in the cell that was calculated:
Pm; a 9.028, b 4.198, c 23.946, α 90.0, β 100.5, γ 90.0
Ca 1a 0.541 0.000 0.108
Ca 1a 0.433 0.000 0.887
Ca 1a 0.215 0.000 0.444
Ca 1a 0.097 0.000 0.218
Ca 1a 0.880 0.000 0.776
Ca 1a 0.778 0.000 0.554
Ni 1b 0.384 0.500 0.778
Ni 1b 0.704 0.500 0.942
Ni 1b 0.213 0.500 0.939
Ni 1b 0.593 0.500 0.215
Ni 1b 0.268 0.500 0.053
Ni 1b 0.758 0.500 0.053
Ni 1a 0.660 0.000 0.997
Ni 1a 0.202 0.000 0.105
Ni 1a 0.760 0.000 0.221
Ni 1b 0.987 0.500 0.997
Ni 1b 0.044 0.500 0.110
Ni 1b 0.363 0.500 0.270
Ni 1b 0.875 0.500 0.270
Ni 1b 0.275 0.500 0.551
Ni 1b 0.940 0.500 0.389
Ni 1a 0.624 0.000 0.383
Ni 1a 0.327 0.000 0.333
Ni 1a 0.876 0.000 0.441
Ni 1a 0.440 0.000 0.558
Ni 1b 0.664 0.500 0.325
Ni 1b 0.722 0.500 0.442
Ni 1b 0.044 0.500 0.608
Ni 1b 0.555 0.500 0.612
Ni 1b 0.935 0.500 0.884
Ni 1b 0.610 0.500 0.723
Ni 1b 0.098 0.500 0.721
Ni 1a 0.001 0.000 0.665
Ni 1a 0.543 0.000 0.775
Ni 1a 0.098 0.000 0.888
Ni 1b 0.326 0.500 0.665
Sn 1a 0.517 0.000 0.264
Sn 1a 0.195 0.000 0.996
Sn 1a 0.916 0.000 0.066
Sn 1b 0.488 0.500 0.997
Sn 1b 0.817 0.500 0.163
Sn 1b 0.317 0.500 0.161
Sn 1a 0.191 0.000 0.596
Sn 1a 0.858 0.000 0.331
Sn 1b 0.143 0.500 0.326
Sn 1b 0.455 0.500 0.385
Sn 1b 0.511 0.500 0.505
Sn 1b 0.994 0.500 0.498
Sn 1a 0.849 0.000 0.928
Sn 1a 0.535 0.000 0.667
Sn 1a 0.256 0.000 0.734
Sn 1b 0.829 0.500 0.665
Sn 1b 0.156 0.500 0.831
Sn 1b 0.657 0.500 0.832
Ca has 18 or 20 neighbours at 2.99–4.20 Å (uncounted ones from 3.77); Ni has 10 to 12 neighbours at 2.45–3.38 Å; Sn has 8 to 11 neighbours at 2.50–3.51 Å (uncounted ones from 3.23).
Volume 16.53 Å³/atom. Energy +17.0 meV/atom.

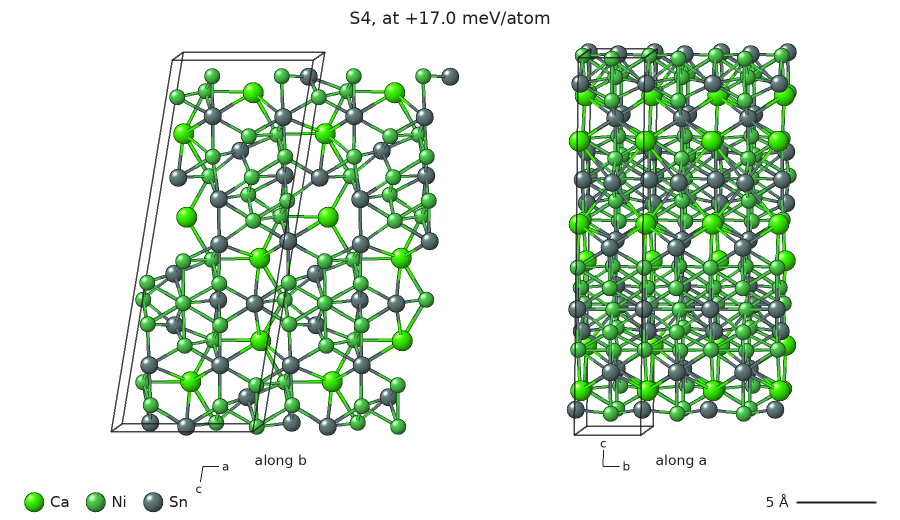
S4, at +17.0 meV/atom, seen along b (left) and along a (right), with its conventional cell outlined.

S5, with 54 atoms in the cell that was calculated:
Amm2; a 4.229, b 46.593, c 9.016, α 90.0, β 90.0, γ 90.0
Ca 4e 0.500 0.056 0.155
Ca 4e 0.500 0.111 0.650
Ca 4e 0.500 0.222 0.655
Ni 4d 0.000 0.138 0.411
Ni 4d 0.000 0.138 0.901
Ni 4d 0.000 0.056 0.649
Ni 4d 0.000 0.029 0.384
Ni 4d 0.000 0.028 0.909
Ni 4d 0.000 0.110 0.154
Ni 4e 0.500 0.112 0.990
Ni 2b 0.500 0.000 0.974
Ni 4d 0.000 0.166 0.155
Ni 2b 0.500 0.000 0.349
Ni 4e 0.500 0.451 0.988
Ni 4e 0.500 0.334 0.981
Ni 4d 0.000 0.306 0.909
Ni 4d 0.000 0.305 0.401
Ni 4d 0.000 0.223 0.153
Ni 4e 0.500 0.279 0.492
Sn 4e 0.500 0.041 0.778
Sn 2a 0.000 0.000 0.620
Sn 4e 0.500 0.132 0.258
Sn 4d 0.000 0.084 0.904
Sn 4d 0.000 0.082 0.405
Sn 2a 0.000 0.000 0.150
Sn 4e 0.500 0.333 0.446
Sn 4d 0.000 0.333 0.153
Sn 4e 0.500 0.201 0.259
Sn 4d 0.000 0.250 0.406
Ca has 18 or 20 neighbours at 3.00–4.23 Å (uncounted ones from 4.23); Ni has 10 to 12 neighbours at 2.50–3.35 Å (uncounted ones from 3.23); Sn has 8 to 12 neighbours at 2.50–3.47 Å (uncounted ones from 3.18).
Volume 16.45 Å³/atom. Energy +18.2 meV/atom.

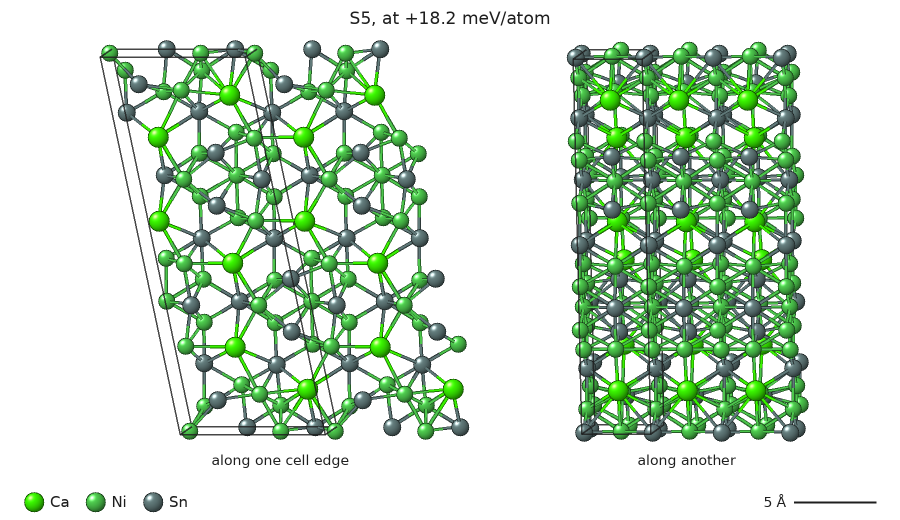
S5, at +18.2 meV/atom, seen along one cell edge (left) and along another (right), with its smallest cell outlined.

S6, with 54 atoms in the cell that was calculated:
Pm; a 9.021, b 4.198, c 23.936, α 90.0, β 100.4, γ 90.0
Ca 1b 0.091 0.500 0.219
Ca 1b 0.541 0.500 0.113
Ca 1b 0.778 0.500 0.558
Ca 1b 0.214 0.500 0.446
Ca 1b 0.437 0.500 0.890
Ca 1b 0.884 0.500 0.780
Ni 1a 0.274 0.000 0.057
Ni 1a 0.763 0.000 0.057
Ni 1a 0.591 0.000 0.221
Ni 1a 0.376 0.000 0.275
Ni 1a 0.880 0.000 0.273
Ni 1a 0.042 0.000 0.114
Ni 1b 0.876 0.500 0.108
Ni 1b 0.980 0.500 0.332
Ni 1b 0.430 0.500 0.230
Ni 1a 0.990 0.000 0.001
Ni 1a 0.954 0.000 0.393
Ni 1b 0.331 0.500 0.329
Ni 1a 0.273 0.000 0.556
Ni 1a 0.050 0.000 0.612
Ni 1a 0.560 0.000 0.616
Ni 1a 0.726 0.000 0.450
Ni 1b 0.547 0.500 0.443
Ni 1b 0.658 0.500 0.669
Ni 1b 0.114 0.500 0.561
Ni 1a 0.687 0.000 0.333
Ni 1a 0.614 0.000 0.725
Ni 1a 0.104 0.000 0.726
Ni 1a 0.934 0.000 0.888
Ni 1a 0.708 0.000 0.943
Ni 1a 0.219 0.000 0.945
Ni 1a 0.383 0.000 0.782
Ni 1b 0.219 0.500 0.778
Ni 1b 0.317 0.500 0.001
Ni 1b 0.775 0.500 0.892
Ni 1a 0.330 0.000 0.669
Sn 1b 0.715 0.500 0.267
Sn 1a 0.465 0.000 0.382
Sn 1b 0.126 0.500 0.070
Sn 1a 0.815 0.000 0.165
Sn 1a 0.321 0.000 0.167
Sn 1a 0.145 0.000 0.326
Sn 1b 0.122 0.500 0.669
Sn 1b 0.400 0.500 0.601
Sn 1b 0.799 0.500 0.404
Sn 1a 0.505 0.000 0.507
Sn 1a 0.001 0.000 0.503
Sn 1a 0.831 0.000 0.669
Sn 1b 0.781 0.500 0.000
Sn 1b 0.061 0.500 0.932
Sn 1b 0.468 0.500 0.738
Sn 1a 0.161 0.000 0.835
Sn 1a 0.661 0.000 0.835
Sn 1a 0.489 0.000 0.001
Ca has 19 or 20 neighbours at 2.99–4.20 Å (uncounted ones from 3.77); Ni has 9 to 12 neighbours at 2.45–3.40 Å (uncounted ones from 2.83); Sn has 8 to 12 neighbours at 2.49–3.51 Å (uncounted ones from 3.22).
Volume 16.51 Å³/atom. Energy +19.3 meV/atom.

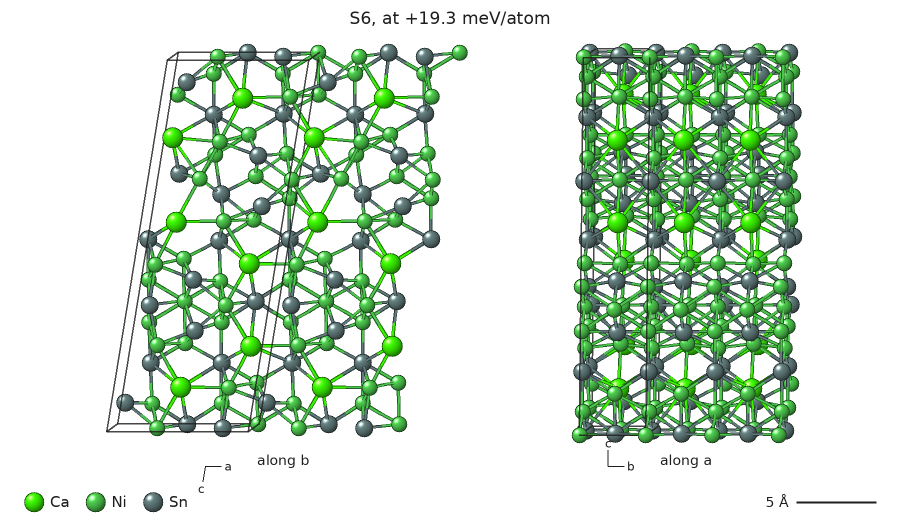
S6, at +19.3 meV/atom, seen along b (left) and along a (right), with its conventional cell outlined.

S7, with 27 atoms in the cell that was calculated:
P2; a 9.119, b 4.433, c 11.671, α 90.0, β 106.4, γ 90.0
Ca 2e 0.665 0.512 0.167
Ca 1b 0.000 0.512 0.500
Ni 2e 0.054 0.514 0.224
Ni 2e 0.442 0.876 0.278
Ni 2e 0.223 0.875 0.387
Ni 2e 0.280 0.515 0.111
Ni 2e 0.167 0.015 0.167
Ni 2e 0.387 0.521 0.557
Ni 1d 0.500 0.006 0.500
Ni 2e 0.109 0.160 0.946
Sn 2e 0.334 0.381 0.334
Sn 2e 0.382 0.015 0.058
Sn 2e 0.950 0.013 0.273
Sn 2e 0.716 0.019 0.393
Sn 1a 0.000 0.652 0.000
Ca has 18 neighbours at 3.15–4.43 Å (uncounted ones from 3.91); Ni has 10 to 12 neighbours at 2.53–3.42 Å (uncounted ones from 3.47); Sn has 10 neighbours at 2.53–3.39 Å (uncounted ones from 3.47).
Volume 16.76 Å³/atom. Energy +20.3 meV/atom.

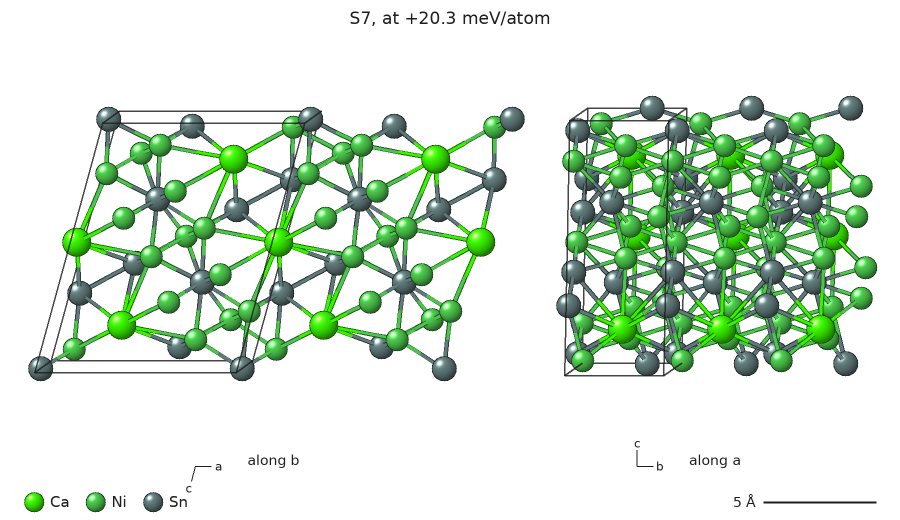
S7, at +20.3 meV/atom, seen along b (left) and along a (right), with its conventional cell outlined.

S8, with 54 atoms in the cell that was calculated:
Pm; a 8.985, b 4.189, c 24.017, α 90.0, β 99.9, γ 90.0
Ca 1a 0.099 0.000 0.217
Ca 1a 0.535 0.000 0.111
Ca 1a 0.775 0.000 0.558
Ca 1a 0.216 0.000 0.448
Ca 1a 0.434 0.000 0.891
Ca 1a 0.883 0.000 0.781
Ni 1b 0.268 0.500 0.057
Ni 1b 0.757 0.500 0.057
Ni 1b 0.591 0.500 0.225
Ni 1b 0.360 0.500 0.273
Ni 1a 0.566 0.000 0.325
Ni 1b 0.037 0.500 0.117
Ni 1a 0.870 0.000 0.109
Ni 1a 0.980 0.000 0.334
Ni 1a 0.433 0.000 0.227
Ni 1b 0.987 0.500 0.002
Ni 1b 0.967 0.500 0.402
Ni 1a 0.298 0.000 0.329
Ni 1b 0.279 0.500 0.557
Ni 1b 0.053 0.500 0.615
Ni 1b 0.564 0.500 0.615
Ni 1b 0.732 0.500 0.453
Ni 1a 0.546 0.000 0.438
Ni 1a 0.659 0.000 0.670
Ni 1a 0.118 0.000 0.564
Ni 1b 0.739 0.500 0.328
Ni 1b 0.615 0.500 0.726
Ni 1b 0.105 0.500 0.728
Ni 1b 0.931 0.500 0.889
Ni 1b 0.705 0.500 0.944
Ni 1b 0.216 0.500 0.946
Ni 1b 0.382 0.500 0.783
Ni 1a 0.219 0.000 0.779
Ni 1a 0.312 0.000 0.001
Ni 1a 0.771 0.000 0.893
Ni 1b 0.333 0.500 0.670
Sn 1a 0.752 0.000 0.256
Sn 1b 0.480 0.500 0.375
Sn 1a 0.120 0.000 0.070
Sn 1b 0.803 0.500 0.164
Sn 1b 0.322 0.500 0.166
Sn 1b 0.127 0.500 0.326
Sn 1a 0.124 0.000 0.672
Sn 1a 0.404 0.000 0.601
Sn 1a 0.807 0.000 0.406
Sn 1b 0.503 0.500 0.503
Sn 1b 0.005 0.500 0.508
Sn 1b 0.832 0.500 0.670
Sn 1a 0.777 0.000 0.001
Sn 1a 0.057 0.000 0.932
Sn 1a 0.468 0.000 0.739
Sn 1b 0.159 0.500 0.836
Sn 1b 0.659 0.500 0.836
Sn 1b 0.485 0.500 0.001
Ca has 16 to 20 neighbours at 2.97–4.19 Å (uncounted ones from 3.81); Ni has 8 to 12 neighbours at 2.42–3.43 Å (uncounted ones from 2.88); Sn has 8 to 11 neighbours at 2.50–3.57 Å (uncounted ones from 3.18).
Volume 16.49 Å³/atom. Energy +21.0 meV/atom.

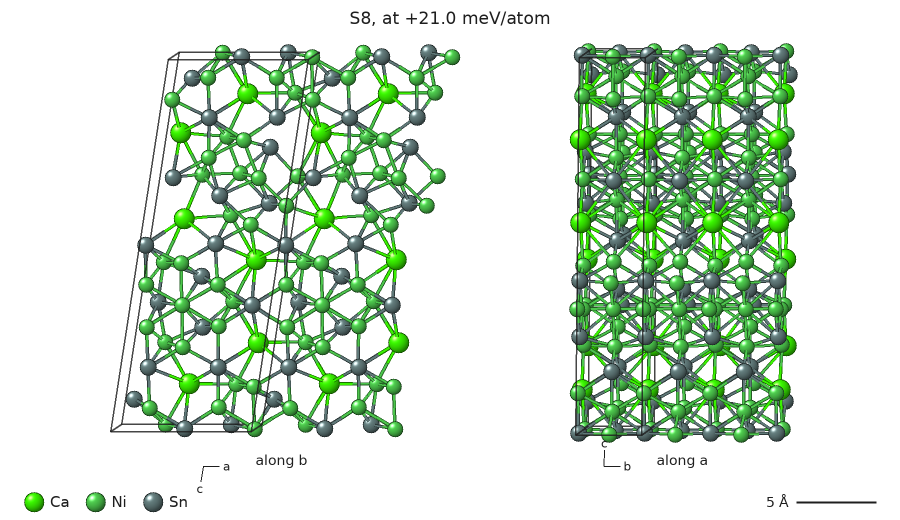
S8, at +21.0 meV/atom, seen along b (left) and along a (right), with its conventional cell outlined.

S9, with 54 atoms in the cell that was calculated:
Pm; a 8.979, b 4.232, c 23.775, α 90.0, β 100.9, γ 90.0
Ca 1b 0.447 0.500 0.893
Ca 1b 0.880 0.500 0.781
Ca 1b 0.780 0.500 0.555
Ca 1b 0.226 0.500 0.442
Ca 1b 0.114 0.500 0.221
Ca 1b 0.559 0.500 0.110
Ni 1a 0.165 0.000 0.835
Ni 1a 0.620 0.000 0.726
Ni 1a 0.952 0.000 0.885
Ni 1a 0.107 0.000 0.727
Ni 1a 0.720 0.000 0.944
Ni 1a 0.388 0.000 0.784
Ni 1a 0.223 0.000 0.939
Ni 1b 0.115 0.500 0.885
Ni 1b 0.530 0.500 0.772
Ni 1b 0.677 0.500 0.000
Ni 1a 0.001 0.000 0.999
Ni 1a 0.950 0.000 0.389
Ni 1a 0.283 0.000 0.553
Ni 1a 0.441 0.000 0.388
Ni 1a 0.052 0.000 0.611
Ni 1a 0.726 0.000 0.445
Ni 1a 0.567 0.000 0.609
Ni 1b 0.444 0.500 0.559
Ni 1b 0.887 0.500 0.441
Ni 1b 0.031 0.500 0.672
Ni 1a 0.282 0.000 0.055
Ni 1a 0.614 0.000 0.219
Ni 1a 0.776 0.000 0.055
Ni 1a 0.385 0.000 0.276
Ni 1a 0.061 0.000 0.112
Ni 1a 0.893 0.000 0.275
Ni 1b 0.779 0.500 0.223
Ni 1b 0.221 0.500 0.107
Ni 1b 0.342 0.500 0.332
Ni 1a 0.668 0.000 0.332
Sn 1b 0.866 0.500 0.929
Sn 1b 0.224 0.500 0.777
Sn 1b 0.209 0.500 0.997
Sn 1a 0.503 0.000 0.000
Sn 1a 0.662 0.000 0.834
Sn 1b 0.172 0.500 0.584
Sn 1b 0.599 0.500 0.402
Sn 1b 0.583 0.500 0.667
Sn 1a 0.502 0.000 0.500
Sn 1a 0.844 0.000 0.668
Sn 1a 0.999 0.000 0.498
Sn 1a 0.331 0.000 0.674
Sn 1b 0.530 0.500 0.262
Sn 1b 0.934 0.500 0.069
Sn 1b 0.878 0.500 0.332
Sn 1a 0.836 0.000 0.166
Sn 1a 0.170 0.000 0.332
Sn 1a 0.336 0.000 0.164
Ca has 18 or 20 neighbours at 2.92–4.23 Å (uncounted ones from 4.23); Ni has 10 to 12 neighbours at 2.41–3.38 Å (uncounted ones from 3.41); Sn has 8 to 12 neighbours at 2.50–3.56 Å (uncounted ones from 3.25).
Volume 16.43 Å³/atom. Energy +21.6 meV/atom.

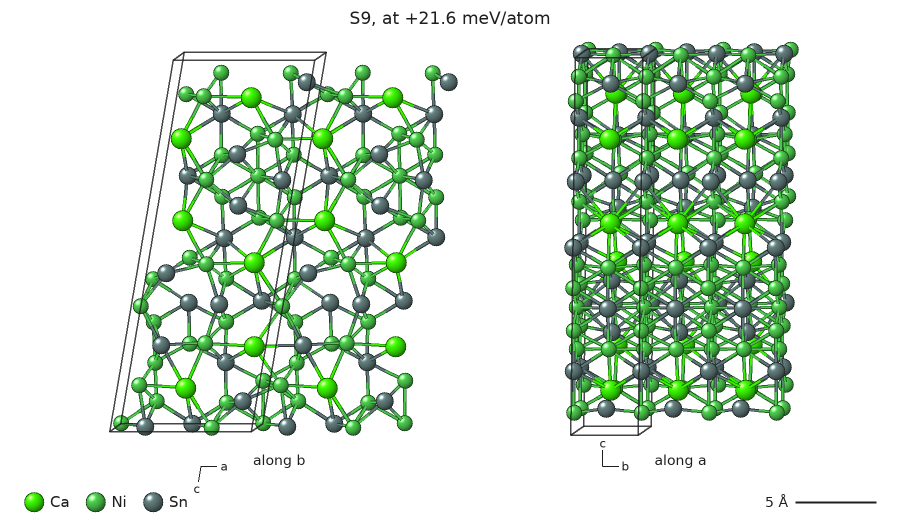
S9, at +21.6 meV/atom, seen along b (left) and along a (right), with its conventional cell outlined.

S10, with 54 atoms in the cell that was calculated:
Pm; a 8.987, b 4.234, c 23.751, α 90.0, β 100.8, γ 90.0
Ca 1b 0.555 0.500 0.109
Ca 1b 0.440 0.500 0.886
Ca 1b 0.223 0.500 0.441
Ca 1b 0.107 0.500 0.221
Ca 1b 0.885 0.500 0.775
Ca 1b 0.775 0.500 0.554
Ni 1a 0.387 0.000 0.777
Ni 1a 0.712 0.000 0.942
Ni 1a 0.219 0.000 0.940
Ni 1b 0.970 0.500 0.327
Ni 1a 0.275 0.000 0.054
Ni 1a 0.766 0.000 0.055
Ni 1b 0.668 0.500 0.998
Ni 1b 0.213 0.500 0.106
Ni 1b 0.778 0.500 0.233
Ni 1a 0.993 0.000 0.998
Ni 1a 0.051 0.000 0.112
Ni 1a 0.380 0.000 0.276
Ni 1a 0.610 0.000 0.218
Ni 1a 0.281 0.000 0.551
Ni 1a 0.956 0.000 0.386
Ni 1b 0.554 0.500 0.431
Ni 1b 0.363 0.500 0.335
Ni 1a 0.442 0.000 0.386
Ni 1b 0.442 0.500 0.554
Ni 1a 0.897 0.000 0.275
Ni 1a 0.718 0.000 0.443
Ni 1a 0.047 0.000 0.609
Ni 1a 0.554 0.000 0.606
Ni 1a 0.940 0.000 0.885
Ni 1a 0.610 0.000 0.721
Ni 1a 0.102 0.000 0.720
Ni 1b 0.003 0.500 0.664
Ni 1b 0.547 0.500 0.773
Ni 1b 0.104 0.500 0.888
Ni 1a 0.329 0.000 0.664
Sn 1b 0.493 0.500 0.246
Sn 1b 0.203 0.500 0.997
Sn 1b 0.925 0.500 0.067
Sn 1a 0.496 0.000 0.998
Sn 1a 0.830 0.000 0.167
Sn 1a 0.325 0.000 0.162
Sn 1b 0.193 0.500 0.594
Sn 1b 0.843 0.500 0.419
Sn 1a 0.169 0.000 0.331
Sn 1a 0.671 0.000 0.331
Sn 1a 0.500 0.000 0.496
Sn 1a 0.003 0.000 0.500
Sn 1b 0.855 0.500 0.928
Sn 1b 0.539 0.500 0.663
Sn 1b 0.260 0.500 0.734
Sn 1a 0.830 0.000 0.664
Sn 1a 0.161 0.000 0.831
Sn 1a 0.661 0.000 0.830
Ca has 18 or 20 neighbours at 2.98–4.23 Å (uncounted ones from 4.23); Ni has 10 to 12 neighbours at 2.48–3.35 Å (uncounted ones from 3.24); Sn has 8 to 12 neighbours at 2.50–3.41 Å (uncounted ones from 3.22).
Volume 16.44 Å³/atom. Energy +21.9 meV/atom.

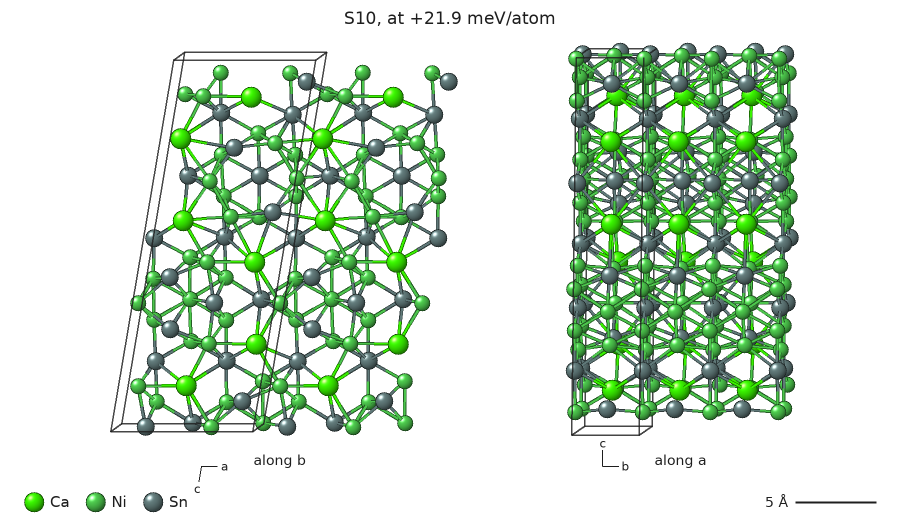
S10, at +21.9 meV/atom, seen along b (left) and along a (right), with its conventional cell outlined.

S11, with 18 atoms in the cell that was calculated:
Pmma; a 16.167, b 4.208, c 4.437, α 90.0, β 90.0, γ 90.0
Ca 2b 0.500 0.500 0.000
Ni 4j 0.332 0.500 0.364
Ni 4i 0.334 0.000 0.011
Ni 2e 0.250 0.000 0.497
Sn 4i 0.412 0.000 0.509
Sn 2f 0.250 0.500 0.868
Ca has 18 neighbours at 3.16–4.44 Å (uncounted ones from 3.91); Ni has 10 to 12 neighbours at 2.54–3.41 Å (uncounted ones from 3.49); Sn has 10 neighbours at 2.54–3.40 Å (uncounted ones from 3.49).
Volume 16.77 Å³/atom. Energy +22.7 meV/atom.

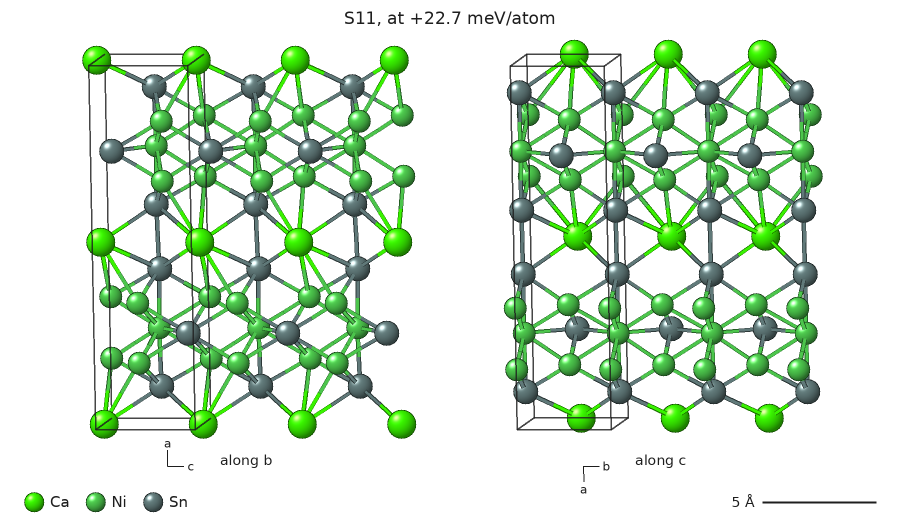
S11, at +22.7 meV/atom, seen along b (left) and along c (right), with its conventional cell outlined.

S12, with 54 atoms in the cell that was calculated:
P1; a 4.214, b 9.063, c 23.806, α 79.8, β 89.4, γ 89.9
Ca 0.507 0.092 0.781
Ca 0.506 0.537 0.887
Ca 0.476 0.777 0.442
Ca 0.477 0.220 0.553
Ca 0.494 0.434 0.109
Ca 0.488 0.883 0.220
Ni 0.002 0.267 0.943
Ni 0.004 0.757 0.942
Ni 0.016 0.589 0.774
Ni 0.010 0.361 0.726
Ni 0.013 0.880 0.724
Ni 0.007 0.037 0.885
Ni 0.507 0.872 0.890
Ni 0.499 0.990 0.666
Ni 0.511 0.432 0.770
Ni 0.000 0.985 0.998
Ni 0.982 0.957 0.604
Ni 0.498 0.301 0.672
Ni 0.975 0.277 0.445
Ni 0.980 0.050 0.387
Ni 0.977 0.560 0.385
Ni 0.974 0.735 0.546
Ni 0.451 0.553 0.560
Ni 0.481 0.658 0.331
Ni 0.478 0.117 0.438
Ni 0.409 0.559 0.672
Ni 0.984 0.611 0.275
Ni 0.985 0.103 0.273
Ni 0.994 0.930 0.111
Ni 0.997 0.704 0.056
Ni 0.997 0.214 0.054
Ni 0.988 0.381 0.218
Ni 0.488 0.218 0.221
Ni 0.500 0.312 0.998
Ni 0.494 0.772 0.107
Ni 0.980 0.329 0.331
Sn 0.518 0.734 0.739
Sn 0.930 0.490 0.624
Sn 0.504 0.121 0.930
Sn 0.011 0.811 0.833
Sn 0.007 0.319 0.833
Sn 0.998 0.145 0.670
Sn 0.482 0.122 0.330
Sn 0.477 0.402 0.399
Sn 0.476 0.807 0.596
Sn 0.967 0.504 0.496
Sn 0.977 0.006 0.495
Sn 0.981 0.829 0.330
Sn 0.500 0.777 0.999
Sn 0.496 0.057 0.068
Sn 0.485 0.467 0.261
Sn 0.991 0.159 0.164
Sn 0.991 0.659 0.164
Sn 0.000 0.484 0.998
Ca has 18 to 20 neighbours at 2.93–4.21 Å (uncounted ones from 3.95); Ni has 8 to 12 neighbours at 2.37–3.39 Å (uncounted ones from 2.81); Sn has 7 to 12 neighbours at 2.46–3.59 Å (uncounted ones from 3.05).
Volume 16.57 Å³/atom. Energy +23.1 meV/atom.

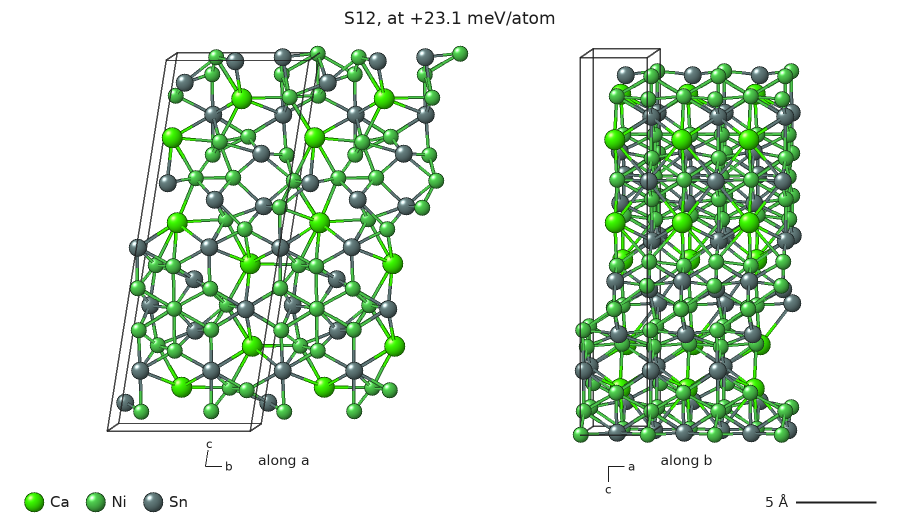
S12, at +23.1 meV/atom, seen along a (left) and along b (right), with its conventional cell outlined.

S13, with 54 atoms in the cell that was calculated:
Pm; a 9.069, b 4.199, c 23.709, α 90.0, β 99.7, γ 90.0
Ca 1a 0.913 0.000 0.113
Ca 1a 0.474 0.000 0.223
Ca 1a 0.229 0.000 0.778
Ca 1a 0.772 0.000 0.885
Ca 1a 0.571 0.000 0.443
Ca 1a 0.120 0.000 0.555
Ni 1a 0.260 0.000 0.099
Ni 1b 0.745 0.500 0.278
Ni 1b 0.253 0.500 0.276
Ni 1b 0.422 0.500 0.108
Ni 1b 0.634 0.500 0.058
Ni 1b 0.978 0.500 0.218
Ni 1a 0.141 0.000 0.222
Ni 1a 0.000 0.000 0.999
Ni 1b 0.543 0.500 0.953
Ni 1b 0.023 0.500 0.332
Ni 1b 0.032 0.500 0.934
Ni 1a 0.691 0.000 0.003
Ni 1b 0.718 0.500 0.781
Ni 1b 0.948 0.500 0.720
Ni 1b 0.437 0.500 0.725
Ni 1b 0.268 0.500 0.882
Ni 1a 0.441 0.000 0.904
Ni 1a 0.344 0.000 0.667
Ni 1a 0.879 0.000 0.772
Ni 1a 0.582 0.000 0.114
Ni 1b 0.390 0.500 0.611
Ni 1b 0.900 0.500 0.608
Ni 1b 0.076 0.500 0.446
Ni 1b 0.302 0.500 0.390
Ni 1b 0.793 0.500 0.388
Ni 1b 0.622 0.500 0.553
Ni 1a 0.783 0.000 0.556
Ni 1a 0.698 0.000 0.333
Ni 1a 0.234 0.000 0.442
Ni 1b 0.669 0.500 0.667
Sn 1a 0.429 0.000 0.017
Sn 1a 0.892 0.000 0.263
Sn 1b 0.208 0.500 0.168
Sn 1b 0.695 0.500 0.168
Sn 1b 0.829 0.500 0.993
Sn 1b 0.163 0.500 0.039
Sn 1a 0.876 0.000 0.664
Sn 1a 0.595 0.000 0.736
Sn 1a 0.169 0.000 0.921
Sn 1b 0.501 0.500 0.840
Sn 1b 0.993 0.500 0.827
Sn 1b 0.172 0.500 0.666
Sn 1a 0.230 0.000 0.332
Sn 1a 0.950 0.000 0.402
Sn 1a 0.535 0.000 0.597
Sn 1b 0.845 0.500 0.499
Sn 1b 0.346 0.500 0.499
Sn 1b 0.525 0.500 0.333
Ca has 16 to 20 neighbours at 2.91–4.20 Å (uncounted ones from 3.68); Ni has 9 to 12 neighbours at 2.43–3.53 Å (uncounted ones from 2.82); Sn has 8 to 12 neighbours at 2.45–3.63 Å (uncounted ones from 3.03).
Volume 16.48 Å³/atom. Energy +23.3 meV/atom.

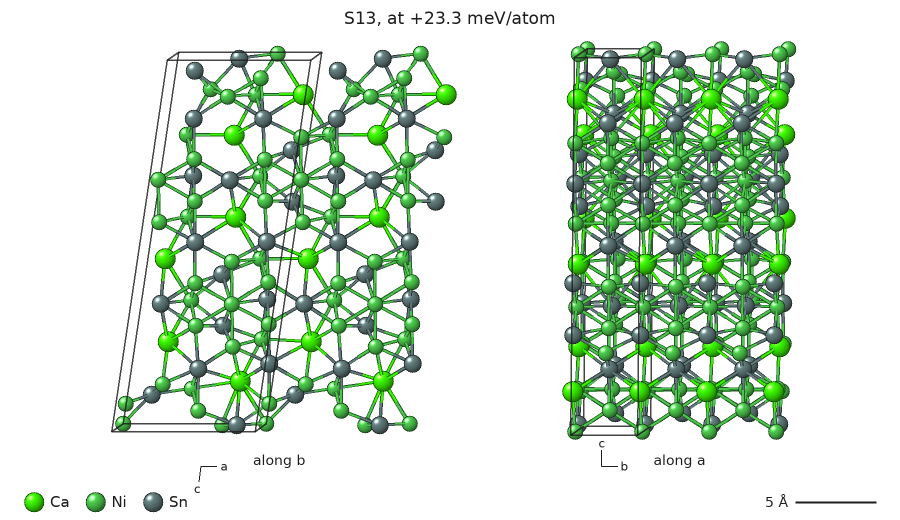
S13, at +23.3 meV/atom, seen along b (left) and along a (right), with its conventional cell outlined.

S14, with 27 atoms in the cell that was calculated:
P2/m; a 4.378, b 8.157, c 12.670, α 90.0, β 92.3, γ 90.0
Ca 2n 0.489 0.500 0.836
Ca 1h 0.500 0.500 0.500
Ni 4o 0.469 0.171 0.666
Ni 2k 0.000 0.830 0.500
Ni 1a 0.000 0.000 0.000
Ni 4o 0.841 0.837 0.834
Ni 2m 0.961 0.000 0.666
Ni 2j 0.500 0.167 0.000
Sn 4o 0.975 0.326 0.672
Sn 2m 0.348 0.000 0.832
Sn 2i 0.000 0.324 0.000
Sn 1g 0.500 0.000 0.500
Ca has 18 or 20 neighbours at 3.15–4.38 Å (uncounted ones from 3.95); Ni has 7 to 12 neighbours at 2.51–3.42 Å (uncounted ones from 2.88); Sn has 10 neighbours at 2.51–3.53 Å (uncounted ones from 3.22).
Volume 16.75 Å³/atom. Energy +23.7 meV/atom.

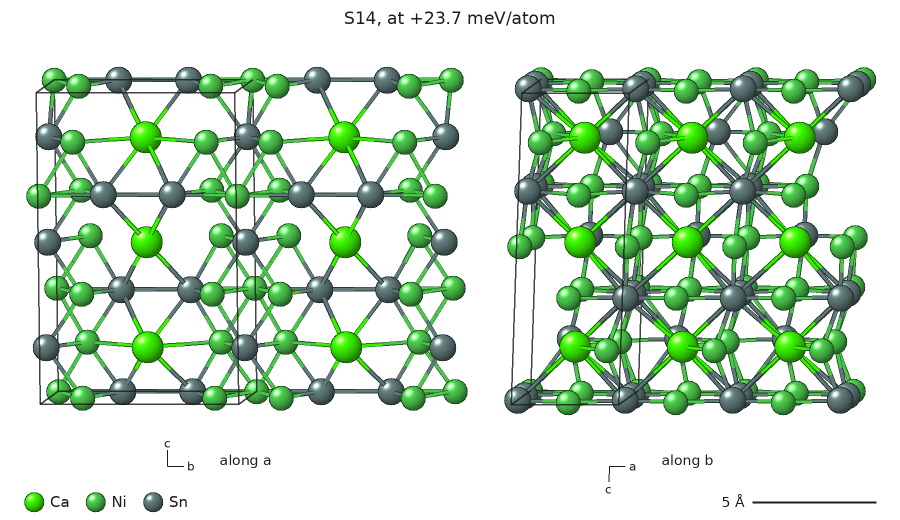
S14, at +23.7 meV/atom, seen along a (left) and along b (right), with its conventional cell outlined.

S15, with 54 atoms in the cell that was calculated:
P1; a 9.015, b 9.945, c 12.351, α 68.1, β 69.1, γ 63.5
Ca 0.337 0.216 0.107
Ca 0.673 0.777 0.887
Ca 0.337 0.553 0.775
Ca 0.671 0.109 0.558
Ca 0.335 0.886 0.446
Ca 0.675 0.443 0.220
Ni 0.829 0.725 0.616
Ni 0.343 0.053 0.775
Ni 0.837 0.050 0.775
Ni 0.183 0.594 0.054
Ni 0.670 0.276 0.886
Ni 0.178 0.276 0.888
Ni 0.326 0.996 0.999
Ni 0.678 0.213 0.109
Ni 0.000 0.452 0.223
Ni 0.007 0.161 0.834
Ni 0.832 0.062 0.280
Ni 0.336 0.396 0.433
Ni 0.832 0.383 0.442
Ni 0.173 0.940 0.719
Ni 0.659 0.613 0.559
Ni 0.176 0.611 0.556
Ni 0.330 0.331 0.664
Ni 0.680 0.549 0.772
Ni 0.005 0.781 0.894
Ni 0.996 0.499 0.505
Ni 0.838 0.389 0.943
Ni 0.353 0.706 0.110
Ni 0.831 0.716 0.109
Ni 0.173 0.286 0.379
Ni 0.658 0.947 0.222
Ni 0.174 0.947 0.224
Ni 0.326 0.670 0.333
Ni 0.677 0.882 0.443
Ni 0.005 0.115 0.555
Ni 0.393 0.405 0.201
Sn 0.132 0.595 0.275
Sn 0.797 0.996 0.000
Sn 0.004 0.135 0.069
Sn 0.503 0.162 0.833
Sn 0.006 0.499 0.999
Sn 0.515 0.497 0.988
Sn 0.216 0.854 0.931
Sn 0.797 0.330 0.664
Sn 0.006 0.469 0.734
Sn 0.500 0.496 0.499
Sn 0.005 0.831 0.670
Sn 0.504 0.831 0.666
Sn 0.213 0.195 0.592
Sn 0.766 0.668 0.336
Sn 0.997 0.823 0.414
Sn 0.499 0.832 0.163
Sn 0.006 0.171 0.332
Sn 0.508 0.154 0.339
Ca has 16 to 20 neighbours at 2.83–4.25 Å (uncounted ones from 3.65); Ni has 10 to 12 neighbours at 2.39–3.46 Å (uncounted ones from 3.27); Sn has 7 to 11 neighbours at 2.39–3.55 Å (uncounted ones from 3.22).
Volume 16.57 Å³/atom. Energy +24.6 meV/atom.

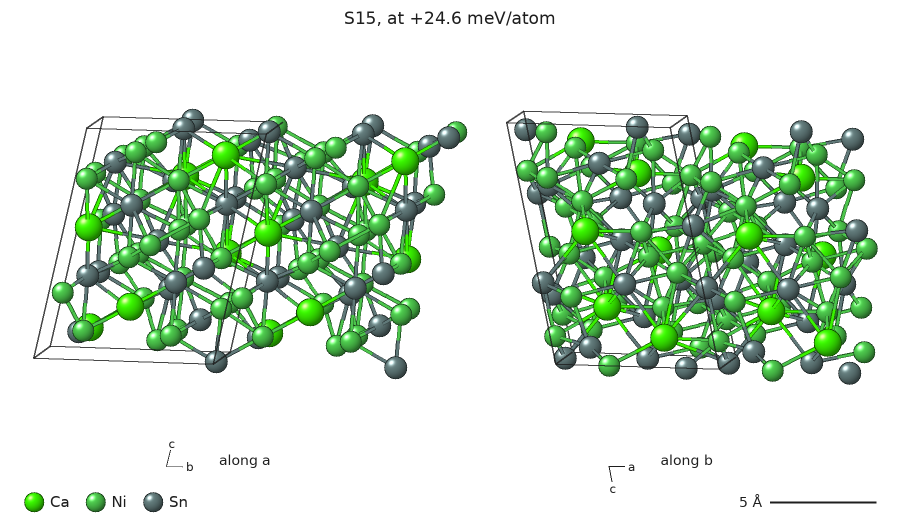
S15, at +24.6 meV/atom, seen along a (left) and along b (right), with its conventional cell outlined.

S16, with 36 atoms in the cell that was calculated:
Pm; a 9.031, b 4.188, c 15.779, α 90.0, β 90.6, γ 90.0
Ca 1b 0.507 0.500 0.168
Ca 1b 0.006 0.500 0.330
Ca 1b 0.004 0.500 0.666
Ca 1b 0.497 0.500 0.835
Ni 1a 0.749 0.000 0.414
Ni 1a 0.007 0.000 0.171
Ni 1a 0.251 0.000 0.409
Ni 1a 0.747 0.000 0.086
Ni 1a 0.510 0.000 0.329
Ni 1a 0.257 0.000 0.086
Ni 1b 0.168 0.500 0.162
Ni 1b 0.675 0.500 0.337
Ni 1b 0.674 0.500 0.003
Ni 1a 0.003 0.000 0.002
Ni 1b 0.648 0.500 0.492
Ni 1a 0.254 0.000 0.915
Ni 1a 0.495 0.000 0.676
Ni 1a 0.746 0.000 0.923
Ni 1a 0.241 0.000 0.587
Ni 1a 0.001 0.000 0.832
Ni 1b 0.670 0.500 0.665
Ni 1b 0.162 0.500 0.838
Ni 1b 0.182 0.500 0.497
Ni 1a 0.483 0.000 0.499
Sn 1b 0.900 0.500 0.104
Sn 1b 0.408 0.500 0.396
Sn 1b 0.211 0.500 0.000
Sn 1a 0.257 0.000 0.247
Sn 1a 0.502 0.000 0.002
Sn 1a 0.757 0.000 0.251
Sn 1b 0.404 0.500 0.601
Sn 1b 0.898 0.500 0.900
Sn 1a 0.744 0.000 0.760
Sn 1a 0.014 0.000 0.489
Sn 1a 0.245 0.000 0.752
Sn 1a 0.736 0.000 0.575
Ca has 18 to 20 neighbours at 3.00–4.19 Å (uncounted ones from 3.83); Ni has 10 to 12 neighbours at 2.45–3.41 Å (uncounted ones from 3.43); Sn has 8 to 11 neighbours at 2.50–3.50 Å (uncounted ones from 3.23).
Volume 16.58 Å³/atom. Energy +24.9 meV/atom.

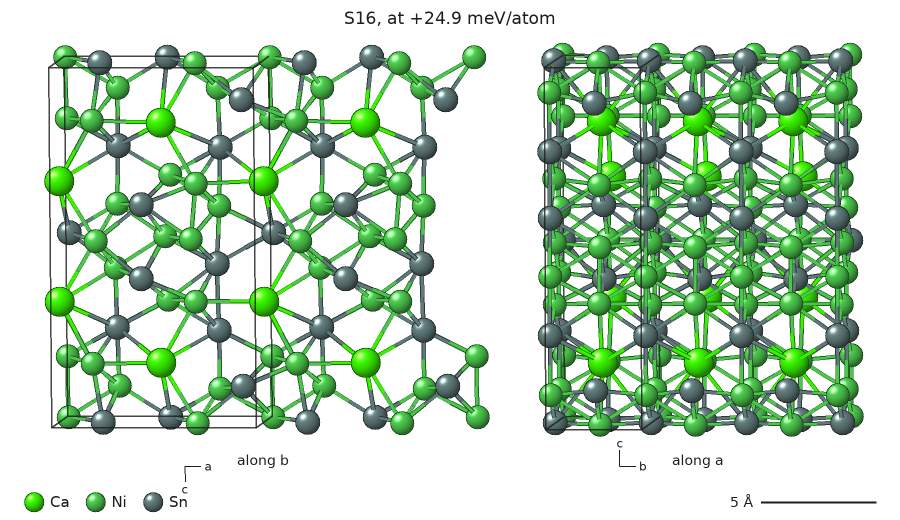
S16, at +24.9 meV/atom, seen along b (left) and along a (right), with its conventional cell outlined.

S17, with 9 atoms in the cell that was calculated:
Pmm2; a 4.215, b 8.088, c 4.427, α 90.0, β 90.0, γ 90.0
Ca 1b 0.000 0.500 0.962
Ni 2g 0.000 0.836 0.592
Ni 2h 0.500 0.832 0.949
Ni 1c 0.500 0.000 0.463
Sn 2h 0.500 0.677 0.452
Sn 1a 0.000 0.000 0.088
Ca has 18 neighbours at 3.17–4.43 Å (uncounted ones from 3.89); Ni has 10 to 12 neighbours at 2.53–3.41 Å (uncounted ones from 3.48); Sn has 10 neighbours at 2.53–3.40 Å (uncounted ones from 3.48).
Volume 16.77 Å³/atom. Energy +25.0 meV/atom.

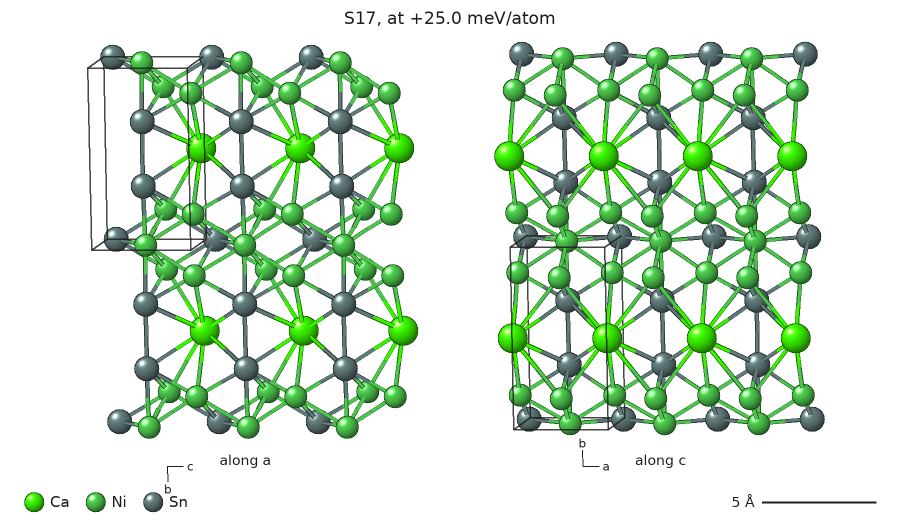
S17, at +25.0 meV/atom, seen along a (left) and along c (right), with its conventional cell outlined.

S18, with 54 atoms in the cell that was calculated:
P1; a 8.918, b 9.938, c 12.358, α 68.6, β 69.3, γ 63.9
Ca 0.337 0.216 0.104
Ca 0.667 0.779 0.887
Ca 0.332 0.556 0.776
Ca 0.657 0.120 0.559
Ca 0.337 0.887 0.443
Ca 0.669 0.449 0.221
Ni 0.663 0.946 0.224
Ni 0.339 0.056 0.775
Ni 0.835 0.054 0.775
Ni 0.172 0.607 0.059
Ni 0.668 0.281 0.886
Ni 0.172 0.282 0.889
Ni 0.326 0.001 0.997
Ni 0.669 0.221 0.108
Ni 0.019 0.457 0.223
Ni 0.003 0.168 0.831
Ni 0.830 0.065 0.273
Ni 0.347 0.381 0.443
Ni 0.833 0.390 0.438
Ni 0.168 0.942 0.719
Ni 0.660 0.618 0.554
Ni 0.170 0.616 0.545
Ni 0.323 0.334 0.666
Ni 0.672 0.551 0.773
Ni 0.998 0.783 0.895
Ni 0.998 0.496 0.505
Ni 0.834 0.392 0.943
Ni 0.349 0.718 0.103
Ni 0.833 0.718 0.111
Ni 0.169 0.289 0.382
Ni 0.000 0.840 0.159
Ni 0.171 0.937 0.226
Ni 0.825 0.724 0.616
Ni 0.672 0.890 0.442
Ni 0.998 0.114 0.552
Ni 0.356 0.419 0.206
Sn 0.191 0.624 0.310
Sn 0.787 0.002 0.000
Sn 0.001 0.139 0.066
Sn 0.499 0.168 0.832
Sn 0.003 0.503 0.001
Sn 0.507 0.500 0.993
Sn 0.209 0.862 0.928
Sn 0.789 0.334 0.662
Sn 0.001 0.473 0.733
Sn 0.498 0.499 0.503
Sn 0.002 0.829 0.674
Sn 0.500 0.834 0.665
Sn 0.205 0.194 0.595
Sn 0.808 0.670 0.334
Sn 0.977 0.865 0.430
Sn 0.499 0.838 0.161
Sn 0.006 0.179 0.324
Sn 0.504 0.162 0.333
Ca has 14 to 19 neighbours at 2.82–4.23 Å (uncounted ones from 3.40); Ni has 7 to 12 neighbours at 2.42–3.42 Å (uncounted ones from 2.76); Sn has 8 to 11 neighbours at 2.43–3.62 Å (uncounted ones from 3.16).
Volume 16.50 Å³/atom. Energy +25.1 meV/atom.

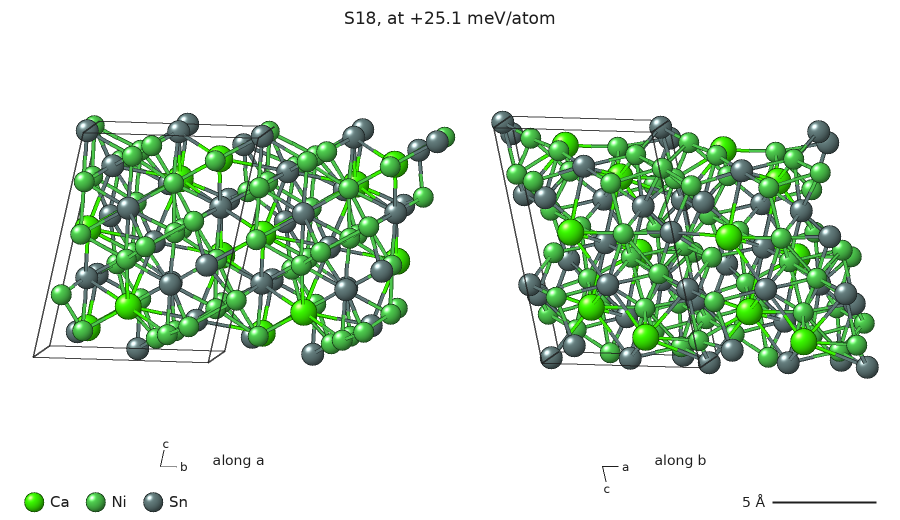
S18, at +25.1 meV/atom, seen along a (left) and along b (right), with its conventional cell outlined.

S19, with 54 atoms in the cell that was calculated:
P1; a 8.964, b 9.925, c 12.337, α 69.0, β 68.7, γ 63.4
Ca 0.326 0.219 0.121
Ca 0.660 0.771 0.900
Ca 0.328 0.549 0.789
Ca 0.658 0.109 0.566
Ca 0.326 0.886 0.454
Ca 0.658 0.442 0.232
Ni 0.829 0.712 0.620
Ni 0.341 0.044 0.787
Ni 0.828 0.045 0.786
Ni 0.161 0.605 0.070
Ni 0.653 0.278 0.902
Ni 0.169 0.276 0.902
Ni 0.318 0.996 0.009
Ni 0.670 0.214 0.116
Ni 0.005 0.461 0.240
Ni 0.997 0.164 0.840
Ni 0.823 0.059 0.286
Ni 0.345 0.374 0.453
Ni 0.823 0.385 0.455
Ni 0.168 0.929 0.730
Ni 0.656 0.605 0.567
Ni 0.161 0.605 0.566
Ni 0.318 0.324 0.679
Ni 0.667 0.543 0.789
Ni 0.995 0.777 0.903
Ni 0.014 0.749 0.237
Ni 0.819 0.392 0.960
Ni 0.324 0.715 0.124
Ni 0.826 0.718 0.118
Ni 0.172 0.260 0.395
Ni 0.654 0.947 0.230
Ni 0.162 0.944 0.230
Ni 0.300 0.657 0.339
Ni 0.676 0.879 0.446
Ni 0.995 0.108 0.568
Ni 0.290 0.466 0.245
Sn 0.784 0.997 0.008
Sn 0.204 0.855 0.940
Sn 0.994 0.137 0.077
Sn 0.494 0.161 0.844
Sn 0.995 0.496 0.014
Sn 0.491 0.493 0.016
Sn 0.994 0.467 0.752
Sn 0.782 0.324 0.679
Sn 0.030 0.524 0.446
Sn 0.485 0.495 0.512
Sn 0.994 0.825 0.682
Sn 0.503 0.824 0.674
Sn 0.215 0.176 0.607
Sn 0.733 0.670 0.340
Sn 0.990 0.843 0.427
Sn 0.486 0.832 0.173
Sn 0.991 0.176 0.338
Sn 0.497 0.166 0.336
Ca has 18 to 20 neighbours at 3.00–4.26 Å (uncounted ones from 4.25); Ni has 10 to 12 neighbours at 2.43–3.43 Å (uncounted ones from 2.94); Sn has 7 to 12 neighbours at 2.49–3.60 Å (uncounted ones from 3.24).
Volume 16.46 Å³/atom. Energy +25.1 meV/atom.

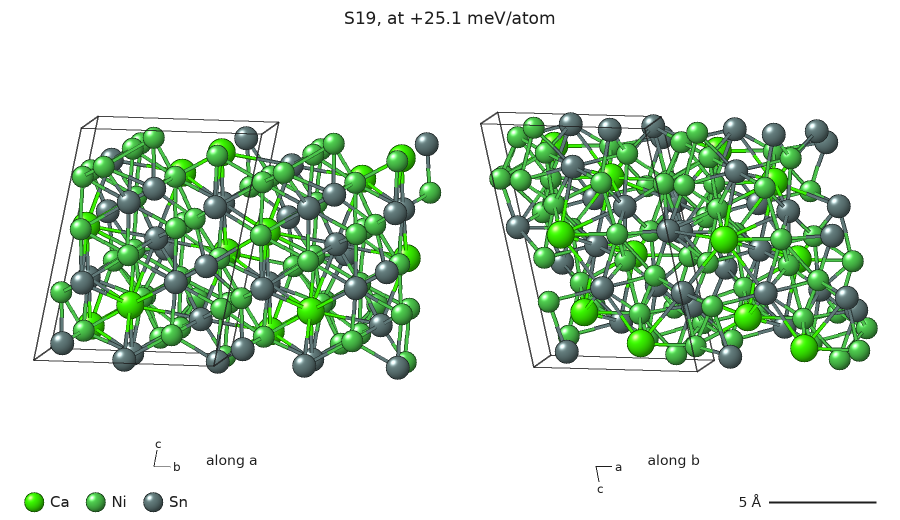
S19, at +25.1 meV/atom, seen along a (left) and along b (right), with its conventional cell outlined.

S20, with 54 atoms in the cell that was calculated:
P1; a 9.011, b 9.950, c 12.371, α 67.9, β 68.7, γ 63.3
Ca 0.334 0.221 0.101
Ca 0.674 0.778 0.882
Ca 0.338 0.556 0.771
Ca 0.674 0.112 0.553
Ca 0.333 0.887 0.446
Ca 0.678 0.443 0.218
Ni 0.834 0.726 0.613
Ni 0.344 0.053 0.773
Ni 0.840 0.052 0.775
Ni 0.174 0.601 0.055
Ni 0.671 0.275 0.885
Ni 0.180 0.275 0.884
Ni 0.331 0.996 0.996
Ni 0.680 0.217 0.106
Ni 0.999 0.454 0.219
Ni 0.008 0.167 0.826
Ni 0.838 0.066 0.277
Ni 0.346 0.392 0.432
Ni 0.840 0.398 0.434
Ni 0.173 0.942 0.718
Ni 0.667 0.617 0.550
Ni 0.179 0.614 0.552
Ni 0.334 0.333 0.659
Ni 0.681 0.550 0.768
Ni 0.004 0.783 0.890
Ni 0.002 0.492 0.511
Ni 0.838 0.390 0.939
Ni 0.341 0.708 0.111
Ni 0.834 0.716 0.102
Ni 0.182 0.279 0.376
Ni 0.991 0.849 0.160
Ni 0.180 0.948 0.219
Ni 0.330 0.669 0.330
Ni 0.681 0.884 0.442
Ni 0.007 0.119 0.553
Ni 0.401 0.400 0.197
Sn 0.138 0.575 0.286
Sn 0.785 0.997 0.006
Sn 0.006 0.138 0.065
Sn 0.506 0.165 0.827
Sn 0.008 0.500 0.993
Sn 0.511 0.503 0.983
Sn 0.211 0.859 0.929
Sn 0.796 0.333 0.661
Sn 0.010 0.471 0.732
Sn 0.507 0.497 0.494
Sn 0.005 0.835 0.667
Sn 0.506 0.832 0.663
Sn 0.220 0.194 0.589
Sn 0.759 0.696 0.321
Sn 0.001 0.823 0.408
Sn 0.505 0.826 0.156
Sn 0.008 0.173 0.331
Sn 0.517 0.147 0.332
Ca has 15 to 20 neighbours at 2.82–4.23 Å (uncounted ones from 3.63); Ni has 7 to 12 neighbours at 2.38–3.42 Å (uncounted ones from 2.70); Sn has 7 to 11 neighbours at 2.38–3.63 Å (uncounted ones from 3.02).
Volume 16.53 Å³/atom. Energy +25.4 meV/atom.

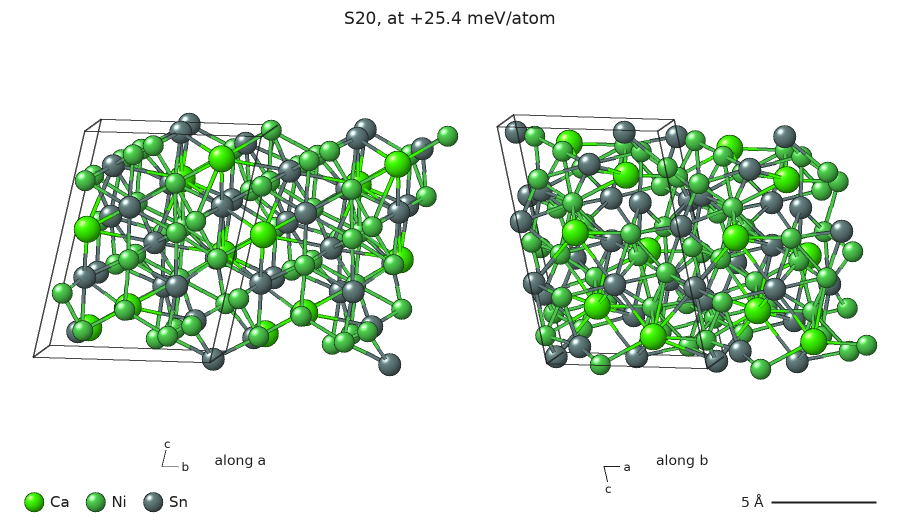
S20, at +25.4 meV/atom, seen along a (left) and along b (right), with its conventional cell outlined.

S21, with 18 atoms in the cell that was calculated:
P21/m; a 7.008, b 4.166, c 10.355, α 90.0, β 100.8, γ 90.0
Ca 2e 0.203 0.250 0.780
Ni 2e 0.758 0.250 0.716
Ni 2e 0.545 0.750 0.947
Ni 2e 0.880 0.750 0.852
Ni 2e 0.560 0.750 0.453
Ni 2e 0.768 0.250 0.475
Sn 2e 0.090 0.250 0.397
Sn 2e 0.475 0.250 0.296
Sn 2e 0.788 0.250 0.974
Ca has 17 neighbours at 3.04–4.17 Å (uncounted ones from 3.83); Ni has 10 or 11 neighbours at 2.49–3.39 Å; Sn has 9 to 11 neighbours at 2.49–3.29 Å (uncounted ones from 3.38).
Volume 16.50 Å³/atom. Energy +25.5 meV/atom.

S22, with 54 atoms in the cell that was calculated:
Pm; a 9.009, b 4.189, c 24.085, α 90.0, β 100.5, γ 90.0
Ca 1b 0.882 0.500 0.778
Ca 1b 0.434 0.500 0.887
Ca 1b 0.199 0.500 0.440
Ca 1b 0.755 0.500 0.547
Ca 1b 0.543 0.500 0.107
Ca 1b 0.097 0.500 0.218
Ni 1a 0.218 0.000 0.943
Ni 1a 0.709 0.000 0.942
Ni 1a 0.390 0.000 0.780
Ni 1a 0.033 0.000 0.604
Ni 1b 0.224 0.500 0.660
Ni 1a 0.931 0.000 0.881
Ni 1b 0.773 0.500 0.891
Ni 1b 0.639 0.500 0.661
Ni 1b 0.214 0.500 0.770
Ni 1a 0.989 0.000 0.996
Ni 1a 0.545 0.000 0.593
Ni 1b 0.956 0.500 0.661
Ni 1a 0.706 0.000 0.441
Ni 1a 0.424 0.000 0.383
Ni 1a 0.937 0.000 0.385
Ni 1a 0.254 0.000 0.549
Ni 1b 0.094 0.500 0.558
Ni 1b 0.978 0.500 0.328
Ni 1b 0.538 0.500 0.433
Ni 1a 0.397 0.000 0.668
Ni 1a 0.880 0.000 0.273
Ni 1a 0.368 0.000 0.270
Ni 1a 0.041 0.000 0.109
Ni 1a 0.764 0.000 0.055
Ni 1a 0.273 0.000 0.053
Ni 1a 0.593 0.000 0.216
Ni 1b 0.434 0.500 0.219
Ni 1b 0.316 0.500 0.997
Ni 1b 0.879 0.500 0.106
Ni 1a 0.652 0.000 0.328
Sn 1b 0.485 0.500 0.738
Sn 1a 0.135 0.000 0.707
Sn 1b 0.058 0.500 0.928
Sn 1a 0.655 0.000 0.835
Sn 1a 0.166 0.000 0.834
Sn 1a 0.792 0.000 0.659
Sn 1b 0.442 0.500 0.326
Sn 1b 0.789 0.500 0.397
Sn 1b 0.391 0.500 0.588
Sn 1a 0.982 0.000 0.496
Sn 1a 0.475 0.000 0.489
Sn 1a 0.150 0.000 0.328
Sn 1b 0.782 0.500 0.998
Sn 1b 0.127 0.500 0.066
Sn 1b 0.721 0.500 0.259
Sn 1a 0.320 0.000 0.162
Sn 1a 0.821 0.000 0.163
Sn 1a 0.489 0.000 0.997
Ca has 18 or 20 neighbours at 3.01–4.19 Å; Ni has 8 to 12 neighbours at 2.41–3.37 Å (uncounted ones from 2.86); Sn has 8 to 11 neighbours at 2.48–3.53 Å (uncounted ones from 3.23).
Volume 16.55 Å³/atom. Energy +25.8 meV/atom.

S23, with 36 atoms in the cell that was calculated:
Pm; a 9.031, b 4.191, c 15.667, α 90.0, β 90.3, γ 90.0
Ca 1a 0.508 0.000 0.161
Ca 1a 0.024 0.000 0.328
Ca 1a 0.010 0.000 0.666
Ca 1a 0.512 0.000 0.827
Ni 1b 0.014 0.500 0.164
Ni 1b 0.261 0.500 0.412
Ni 1b 0.756 0.500 0.072
Ni 1b 0.510 0.500 0.324
Ni 1b 0.263 0.500 0.080
Ni 1a 0.176 0.000 0.157
Ni 1a 0.687 0.000 0.330
Ni 1a 0.683 0.000 0.992
Ni 1b 0.009 0.500 0.993
Ni 1a 0.348 0.000 0.653
Ni 1b 0.263 0.500 0.908
Ni 1b 0.514 0.500 0.666
Ni 1b 0.752 0.500 0.909
Ni 1b 0.272 0.500 0.584
Ni 1b 0.017 0.500 0.823
Ni 1b 0.777 0.500 0.585
Ni 1a 0.857 0.000 0.494
Ni 1a 0.178 0.000 0.829
Ni 1a 0.207 0.000 0.506
Ni 1b 0.498 0.500 0.503
Sn 1a 0.909 0.000 0.096
Sn 1a 0.423 0.000 0.401
Sn 1a 0.218 0.000 0.993
Sn 1b 0.261 0.500 0.245
Sn 1b 0.509 0.500 0.994
Sn 1b 0.757 0.500 0.235
Sn 1b 0.740 0.500 0.422
Sn 1a 0.906 0.000 0.887
Sn 1a 0.614 0.000 0.591
Sn 1b 0.762 0.500 0.746
Sn 1b 0.033 0.500 0.505
Sn 1b 0.268 0.500 0.745
Ca has 17 to 20 neighbours at 2.97–4.19 Å (uncounted ones from 3.75); Ni has 9 to 12 neighbours at 2.40–3.37 Å (uncounted ones from 2.98); Sn has 8 to 12 neighbours at 2.48–3.63 Å (uncounted ones from 3.23).
Volume 16.47 Å³/atom. Energy +26.2 meV/atom.

S24, with 54 atoms in the cell that was calculated:
Pm; a 9.119, b 4.182, c 23.647, α 90.0, β 99.1, γ 90.0
Ca 1b 0.536 0.500 0.104
Ca 1b 0.440 0.500 0.885
Ca 1b 0.249 0.500 0.444
Ca 1b 0.089 0.500 0.217
Ca 1b 0.895 0.500 0.774
Ca 1b 0.806 0.500 0.553
Ni 1a 0.401 0.000 0.777
Ni 1a 0.710 0.000 0.941
Ni 1a 0.218 0.000 0.938
Ni 1b 0.026 0.500 0.334
Ni 1a 0.268 0.000 0.051
Ni 1a 0.746 0.000 0.058
Ni 1b 0.661 0.500 0.996
Ni 1b 0.186 0.500 0.101
Ni 1b 0.768 0.500 0.236
Ni 1a 0.985 0.000 0.998
Ni 1a 0.026 0.000 0.111
Ni 1a 0.366 0.000 0.263
Ni 1a 0.651 0.000 0.281
Ni 1a 0.309 0.000 0.548
Ni 1a 0.966 0.000 0.387
Ni 1b 0.595 0.500 0.431
Ni 1b 0.341 0.500 0.328
Ni 1b 0.915 0.500 0.443
Ni 1b 0.472 0.500 0.552
Ni 1a 0.908 0.000 0.280
Ni 1a 0.758 0.000 0.442
Ni 1a 0.075 0.000 0.608
Ni 1a 0.583 0.000 0.607
Ni 1a 0.944 0.000 0.883
Ni 1a 0.630 0.000 0.721
Ni 1a 0.119 0.000 0.719
Ni 1b 0.026 0.500 0.663
Ni 1b 0.559 0.500 0.772
Ni 1b 0.104 0.500 0.886
Ni 1a 0.352 0.000 0.663
Sn 1b 0.491 0.500 0.239
Sn 1b 0.191 0.500 0.994
Sn 1b 0.905 0.500 0.067
Sn 1a 0.489 0.000 0.995
Sn 1a 0.801 0.000 0.173
Sn 1a 0.295 0.000 0.157
Sn 1b 0.222 0.500 0.593
Sn 1b 0.761 0.500 0.346
Sn 1a 0.174 0.000 0.327
Sn 1a 0.505 0.000 0.368
Sn 1a 0.540 0.000 0.498
Sn 1a 0.029 0.000 0.498
Sn 1b 0.856 0.500 0.927
Sn 1b 0.558 0.500 0.663
Sn 1b 0.276 0.500 0.732
Sn 1a 0.853 0.000 0.663
Sn 1a 0.168 0.000 0.829
Sn 1a 0.669 0.000 0.830
Ca has 15 to 20 neighbours at 2.92–4.18 Å (uncounted ones from 3.71); Ni has 9 to 12 neighbours at 2.35–3.43 Å (uncounted ones from 2.89); Sn has 7 to 12 neighbours at 2.48–3.60 Å (uncounted ones from 3.05).
Volume 16.49 Å³/atom. Energy +26.5 meV/atom.

S25, with 54 atoms in the cell that was calculated:
Pm; a 9.073, b 4.192, c 23.850, α 90.0, β 100.2, γ 90.0
Ca 1b 0.533 0.500 0.106
Ca 1b 0.429 0.500 0.887
Ca 1b 0.215 0.500 0.445
Ca 1b 0.096 0.500 0.220
Ca 1b 0.878 0.500 0.777
Ca 1b 0.782 0.500 0.557
Ni 1a 0.383 0.000 0.780
Ni 1a 0.701 0.000 0.943
Ni 1a 0.209 0.000 0.941
Ni 1b 0.558 0.500 0.449
Ni 1a 0.266 0.000 0.055
Ni 1a 0.746 0.000 0.056
Ni 1b 0.654 0.500 0.998
Ni 1b 0.190 0.500 0.105
Ni 1b 0.758 0.500 0.227
Ni 1a 0.981 0.000 0.000
Ni 1a 0.031 0.000 0.111
Ni 1a 0.364 0.000 0.268
Ni 1a 0.910 0.000 0.272
Ni 1a 0.275 0.000 0.552
Ni 1a 0.946 0.000 0.389
Ni 1b 0.641 0.500 0.358
Ni 1b 0.346 0.500 0.334
Ni 1b 0.867 0.500 0.439
Ni 1b 0.442 0.500 0.556
Ni 1a 0.667 0.000 0.298
Ni 1a 0.729 0.000 0.448
Ni 1a 0.045 0.000 0.610
Ni 1a 0.554 0.000 0.613
Ni 1a 0.932 0.000 0.886
Ni 1a 0.608 0.000 0.725
Ni 1a 0.097 0.000 0.722
Ni 1b 0.002 0.500 0.666
Ni 1b 0.541 0.500 0.776
Ni 1b 0.093 0.500 0.889
Ni 1a 0.325 0.000 0.666
Sn 1b 0.502 0.500 0.249
Sn 1b 0.187 0.500 0.998
Sn 1b 0.905 0.500 0.068
Sn 1a 0.482 0.000 0.997
Sn 1a 0.800 0.000 0.168
Sn 1a 0.300 0.000 0.162
Sn 1b 0.194 0.500 0.597
Sn 1b 0.890 0.500 0.330
Sn 1a 0.166 0.000 0.332
Sn 1a 0.492 0.000 0.376
Sn 1a 0.510 0.000 0.506
Sn 1a 0.998 0.000 0.499
Sn 1b 0.846 0.500 0.930
Sn 1b 0.533 0.500 0.667
Sn 1b 0.256 0.500 0.736
Sn 1a 0.829 0.000 0.667
Sn 1a 0.154 0.000 0.832
Sn 1a 0.654 0.000 0.833
Ca has 18 or 20 neighbours at 2.98–4.19 Å (uncounted ones from 3.85); Ni has 8 to 12 neighbours at 2.40–3.38 Å (uncounted ones from 2.92); Sn has 8 to 12 neighbours at 2.47–3.50 Å (uncounted ones from 3.23).
Volume 16.53 Å³/atom. Energy +27.1 meV/atom.

S26, with 54 atoms in the cell that was calculated:
P1; a 9.951, b 9.951, c 9.994, α 103.7, β 103.3, γ 103.2
Ca 0.326 0.659 0.006
Ca 0.997 0.657 0.343
Ca 0.996 0.333 0.676
Ca 0.664 0.329 0.007
Ca 0.658 0.996 0.345
Ca 0.332 0.994 0.671
Ni 0.771 0.771 0.458
Ni 0.833 0.667 0.017
Ni 0.990 0.333 0.176
Ni 0.324 0.496 0.677
Ni 0.162 0.340 0.002
Ni 0.999 0.671 0.846
Ni 0.109 0.780 0.114
Ni 0.659 0.491 0.338
Ni 0.446 0.770 0.786
Ni 0.813 0.821 0.824
Ni 0.433 0.434 0.122
Ni 0.493 0.324 0.678
Ni 0.654 0.003 0.843
Ni 0.987 0.154 0.337
Ni 0.825 0.998 0.670
Ni 0.659 0.325 0.507
Ni 0.771 0.449 0.785
Ni 0.103 0.108 0.791
Ni 0.109 0.434 0.450
Ni 0.493 0.493 0.510
Ni 0.000 0.833 0.678
Ni 0.155 0.987 0.337
Ni 0.322 0.663 0.510
Ni 0.668 0.830 0.019
Ni 0.494 0.661 0.342
Ni 0.336 0.986 0.179
Ni 0.434 0.111 0.447
Ni 0.864 0.863 0.270
Ni 0.778 0.106 0.115
Ni 0.176 0.173 0.173
Sn 0.591 0.592 0.817
Sn 0.257 0.465 0.273
Sn 0.170 0.944 0.935
Sn 0.993 0.502 0.008
Sn 0.162 0.661 0.675
Sn 0.328 0.323 0.846
Sn 0.256 0.257 0.478
Sn 0.920 0.152 0.928
Sn 0.801 0.593 0.604
Sn 0.659 0.165 0.671
Sn 0.829 0.326 0.342
Sn 0.002 0.002 0.520
Sn 0.952 0.949 0.095
Sn 0.589 0.801 0.605
Sn 0.464 0.250 0.257
Sn 0.326 0.827 0.342
Sn 0.501 0.988 0.015
Sn 0.651 0.650 0.172
Ca has 16 to 20 neighbours at 2.82–4.24 Å (uncounted ones from 3.65); Ni has 6 to 12 neighbours at 2.38–3.40 Å (uncounted ones from 2.70); Sn has 7 to 11 neighbours at 2.38–3.55 Å (uncounted ones from 3.03).
Volume 16.53 Å³/atom. Energy +27.2 meV/atom.

S27, with 27 atoms in the cell that was calculated:
Pm; a 7.834, b 4.151, c 13.921, α 90.0, β 100.6, γ 90.0
Ca 1a 0.955 0.000 0.014
Ca 1a 0.624 0.000 0.529
Ca 1a 0.177 0.000 0.682
Ni 1b 0.537 0.500 0.186
Ni 1a 0.681 0.000 0.132
Ni 1a 0.296 0.000 0.919
Ni 1b 0.293 0.500 0.021
Ni 1b 0.396 0.500 0.844
Ni 1b 0.966 0.500 0.518
Ni 1a 0.269 0.000 0.418
Ni 1a 0.080 0.000 0.246
Ni 1b 0.092 0.500 0.358
Ni 1b 0.182 0.500 0.179
Ni 1a 0.588 0.000 0.297
Ni 1b 0.752 0.500 0.854
Ni 1a 0.886 0.000 0.788
Ni 1b 0.523 0.500 0.690
Ni 1b 0.738 0.500 0.364
Sn 1b 0.867 0.500 0.201
Sn 1a 0.341 0.000 0.130
Sn 1b 0.613 0.500 0.007
Sn 1b 0.298 0.500 0.537
Sn 1a 0.927 0.000 0.405
Sn 1b 0.409 0.500 0.342
Sn 1b 0.082 0.500 0.862
Sn 1a 0.562 0.000 0.806
Sn 1b 0.842 0.500 0.671
Ca has 15 or 17 neighbours at 2.93–3.51 Å; Ni has 9 to 12 neighbours at 2.47–3.42 Å (uncounted ones from 3.23); Sn has 9 to 12 neighbours at 2.50–3.51 Å (uncounted ones from 3.30).
Volume 16.48 Å³/atom. Energy +27.5 meV/atom.

S28, with 54 atoms in the cell that was calculated:
Pm; a 9.024, b 4.189, c 24.010, α 90.0, β 100.8, γ 90.0
Ca 1b 0.891 0.500 0.787
Ca 1b 0.446 0.500 0.890
Ca 1b 0.221 0.500 0.444
Ca 1b 0.772 0.500 0.548
Ca 1b 0.558 0.500 0.112
Ca 1b 0.113 0.500 0.222
Ni 1a 0.823 0.000 0.676
Ni 1a 0.718 0.000 0.946
Ni 1a 0.228 0.000 0.944
Ni 1a 0.396 0.000 0.782
Ni 1a 0.613 0.000 0.729
Ni 1a 0.108 0.000 0.725
Ni 1a 0.949 0.000 0.889
Ni 1b 0.113 0.500 0.894
Ni 1b 0.566 0.500 0.775
Ni 1a 0.003 0.000 0.002
Ni 1a 0.050 0.000 0.613
Ni 1b 0.662 0.500 0.679
Ni 1a 0.728 0.000 0.446
Ni 1a 0.951 0.000 0.391
Ni 1a 0.440 0.000 0.386
Ni 1a 0.280 0.000 0.554
Ni 1b 0.456 0.500 0.557
Ni 1b 0.340 0.500 0.332
Ni 1b 0.888 0.500 0.442
Ni 1a 0.330 0.000 0.670
Ni 1a 0.383 0.000 0.277
Ni 1a 0.893 0.000 0.276
Ni 1a 0.061 0.000 0.114
Ni 1a 0.285 0.000 0.059
Ni 1a 0.773 0.000 0.057
Ni 1a 0.614 0.000 0.220
Ni 1b 0.778 0.500 0.225
Ni 1b 0.675 0.500 0.001
Ni 1b 0.220 0.500 0.110
Ni 1a 0.669 0.000 0.333
Sn 1b 0.287 0.500 0.734
Sn 1a 0.557 0.000 0.620
Sn 1b 0.866 0.500 0.934
Sn 1a 0.169 0.000 0.835
Sn 1a 0.666 0.000 0.837
Sn 1b 0.965 0.500 0.668
Sn 1b 0.878 0.500 0.333
Sn 1b 0.601 0.500 0.400
Sn 1b 0.218 0.500 0.602
Sn 1a 0.491 0.000 0.494
Sn 1a 0.002 0.000 0.501
Sn 1a 0.168 0.000 0.333
Sn 1b 0.212 0.500 0.002
Sn 1b 0.932 0.500 0.071
Sn 1b 0.529 0.500 0.264
Sn 1a 0.835 0.000 0.168
Sn 1a 0.335 0.000 0.167
Sn 1a 0.502 0.000 0.001
Ca has 15 to 20 neighbours at 2.89–4.19 Å (uncounted ones from 3.68); Ni has 9 to 12 neighbours at 2.44–3.47 Å (uncounted ones from 3.17); Sn has 8 to 11 neighbours at 2.48–3.60 Å (uncounted ones from 3.22).
Volume 16.51 Å³/atom. Energy +27.7 meV/atom.

S29, with 54 atoms in the cell that was calculated:
P1; a 8.966, b 9.981, c 12.371, α 68.1, β 68.8, γ 63.6
Ca 0.338 0.212 0.102
Ca 0.677 0.782 0.881
Ca 0.337 0.557 0.771
Ca 0.674 0.112 0.555
Ca 0.339 0.891 0.442
Ca 0.674 0.443 0.220
Ni 0.832 0.729 0.613
Ni 0.343 0.054 0.775
Ni 0.842 0.054 0.771
Ni 0.178 0.602 0.054
Ni 0.672 0.278 0.883
Ni 0.177 0.282 0.884
Ni 0.332 0.002 0.994
Ni 0.678 0.215 0.105
Ni 0.010 0.454 0.221
Ni 0.007 0.171 0.827
Ni 0.838 0.063 0.275
Ni 0.341 0.399 0.431
Ni 0.840 0.389 0.438
Ni 0.173 0.945 0.721
Ni 0.666 0.617 0.555
Ni 0.178 0.614 0.555
Ni 0.331 0.334 0.661
Ni 0.679 0.553 0.770
Ni 0.010 0.783 0.891
Ni 0.002 0.506 0.499
Ni 0.833 0.395 0.943
Ni 0.662 0.950 0.220
Ni 0.832 0.719 0.105
Ni 0.176 0.289 0.378
Ni 0.991 0.855 0.151
Ni 0.174 0.950 0.220
Ni 0.332 0.678 0.338
Ni 0.681 0.883 0.440
Ni 0.008 0.119 0.552
Ni 0.393 0.388 0.194
Sn 0.163 0.594 0.268
Sn 0.794 0.000 0.995
Sn 0.006 0.140 0.063
Sn 0.505 0.169 0.826
Sn 0.006 0.502 0.997
Sn 0.508 0.500 0.984
Sn 0.226 0.850 0.936
Sn 0.799 0.335 0.661
Sn 0.005 0.474 0.732
Sn 0.507 0.497 0.498
Sn 0.009 0.836 0.666
Sn 0.505 0.834 0.663
Sn 0.216 0.198 0.591
Sn 0.781 0.672 0.330
Sn 0.001 0.825 0.411
Sn 0.499 0.829 0.159
Sn 0.007 0.174 0.329
Sn 0.513 0.154 0.340
Ca has 10 to 20 neighbours at 2.70–4.26 Å (uncounted ones from 3.29); Ni has 7 to 12 neighbours at 2.36–3.45 Å (uncounted ones from 2.69); Sn has 6 to 11 neighbours at 2.36–3.61 Å (uncounted ones from 3.01).
Volume 16.56 Å³/atom. Energy +27.9 meV/atom.

S30, with 54 atoms in the cell that was calculated:
P1; a 8.958, b 9.943, c 12.383, α 68.9, β 68.8, γ 63.2
Ca 0.340 0.586 0.745
Ca 0.673 0.779 0.890
Ca 0.337 0.894 0.445
Ca 0.664 0.121 0.561
Ca 0.337 0.194 0.144
Ca 0.674 0.445 0.219
Ni 0.343 0.058 0.781
Ni 0.835 0.058 0.777
Ni 0.838 0.725 0.613
Ni 0.665 0.619 0.558
Ni 0.178 0.616 0.554
Ni 0.172 0.947 0.720
Ni 0.004 0.786 0.889
Ni 0.176 0.278 0.891
Ni 0.683 0.555 0.774
Ni 0.668 0.283 0.891
Ni 0.341 0.394 0.445
Ni 0.836 0.390 0.445
Ni 0.835 0.060 0.280
Ni 0.668 0.950 0.225
Ni 0.175 0.948 0.224
Ni 0.172 0.276 0.392
Ni 0.007 0.120 0.560
Ni 0.328 0.672 0.330
Ni 0.678 0.887 0.444
Ni 0.005 0.501 0.503
Ni 0.345 0.721 0.110
Ni 0.841 0.720 0.110
Ni 0.835 0.395 0.945
Ni 0.338 0.392 0.945
Ni 0.004 0.173 0.833
Ni 0.172 0.610 0.055
Ni 0.004 0.449 0.227
Ni 0.329 0.997 0.005
Ni 0.677 0.220 0.111
Ni 0.008 0.834 0.166
Sn 0.796 0.338 0.667
Sn 0.018 0.471 0.734
Sn 0.213 0.862 0.930
Sn 0.000 0.843 0.665
Sn 0.510 0.841 0.666
Sn 0.506 0.512 0.487
Sn 0.796 0.669 0.333
Sn 0.004 0.808 0.403
Sn 0.218 0.203 0.602
Sn 0.998 0.169 0.341
Sn 0.510 0.168 0.339
Sn 0.507 0.829 0.169
Sn 0.796 0.001 0.001
Sn 0.003 0.142 0.070
Sn 0.213 0.528 0.264
Sn 0.008 0.502 0.999
Sn 0.506 0.502 0.998
Sn 0.501 0.163 0.845
Ca has 2 to 20 neighbours at 2.53–4.30 Å (uncounted ones from 3.06); Ni has 5 to 12 neighbours at 2.51–3.42 Å (uncounted ones from 2.56); Sn has 8 to 11 neighbours at 2.51–3.64 Å (uncounted ones from 3.23).
Volume 16.52 Å³/atom. Energy +28.3 meV/atom.

S31, with 18 atoms in the cell that was calculated:
P21/m; a 7.128, b 4.223, c 9.396, α 90.0, β 90.8, γ 90.0
Ca 2e 0.881 0.750 0.251
Ni 2e 0.306 0.750 0.260
Ni 2e 0.434 0.250 0.945
Ni 2e 0.161 0.250 0.134
Ni 2e 0.438 0.250 0.555
Ni 2e 0.238 0.750 0.533
Sn 2e 0.870 0.750 0.596
Sn 2e 0.479 0.750 0.747
Sn 2e 0.194 0.750 0.994
Ca has 15 neighbours at 2.88–3.32 Å; Ni has 10 or 11 neighbours at 2.46–3.12 Å; Sn has 11 or 14 neighbours at 2.50–3.32 Å (uncounted ones from 3.35).
Volume 15.71 Å³/atom. Energy +28.4 meV/atom.

The lowest state's formation energy from the elements is -0.361 eV per atom. It lies at +25.8 meV/atom against the lowest mixture of the competing phases that were tried. At 0 K in this potential, CaNi5Sn3 is unstable against decomposition into Ni3Sn2, CaNi4Sn2 and Ca2NiSn2. In this potential, at 100, 200, 300, 450, 600, 750 and 900 K CaNi5Sn3 is unstable, and would split into Ca2NiSn2, CaNi4Sn2 and Ni3Sn2.
